# Polymorphs under pressure: Mg5Sn4O2F14, polymorph F1

DFT here is VASP in r²SCAN+rVV10.

The nominal charges in Mg5Sn4O2F14 are Mg +2, Sn +2, O -2 and F -1.

## The polymorphs of Mg5Sn4O2F14 under pressure

Pressure favours the denser polymorph, since its free energy rises at a rate equal to its volume. All are counted from F1, which has the lowest free energy at 300 K among those calculated in DFT, though it need not have the lowest static energy. To first order, one that lies ΔF above it and differs in volume by ΔV overtakes it at P = −ΔF/ΔV, where one GPa times one Å³ is 6.2415 meV. The static energy ΔE gives a second estimate, without vibrations or the orderings' entropy.

No new runs are needed for this. A static energy is that of the polymorph's lowest state, as it was relaxed for the ranking in r²SCAN+rVV10, with no spin–orbit coupling, and a volume is the mean over its states by their shares at 300 K. The free energies are those of the polymorphs' ranking, which adds the learned potential's harmonic vibrations and the orderings' entropy to DFT's energies. A relaxation settles a volume only roughly, so a ΔV within a chosen 0.5%, here 0.068 Å³/atom, is taken to leave the crossing unresolved.

| polymorph | volume (Å³/atom) | ΔV (Å³/atom) | ΔF at 300 K (meV/atom) | static ΔE (meV/atom) | crossing at 300 K (GPa) | static crossing (GPa) |
| --- | --- | --- | --- | --- | --- | --- |
| F1 | 13.689 | 0.000 | 0.00 | 0.00 | — | — |
| S29 | 13.595 | -0.094 | +6.12 | +6.07 | above 9.7 | above 9.7 |
| F2 | 13.470 | -0.219 | +6.18 | +7.27 | 4.52 | 5.32 |
| S58 | 13.623 | -0.066 | +7.02 | +6.89 | unresolved | unresolved |
| S508 | 14.718 | +1.029 | +30.29 | +33.93 | none | none |
| S768 | 16.299 | +2.610 | +37.42 | +38.03 | none | none |

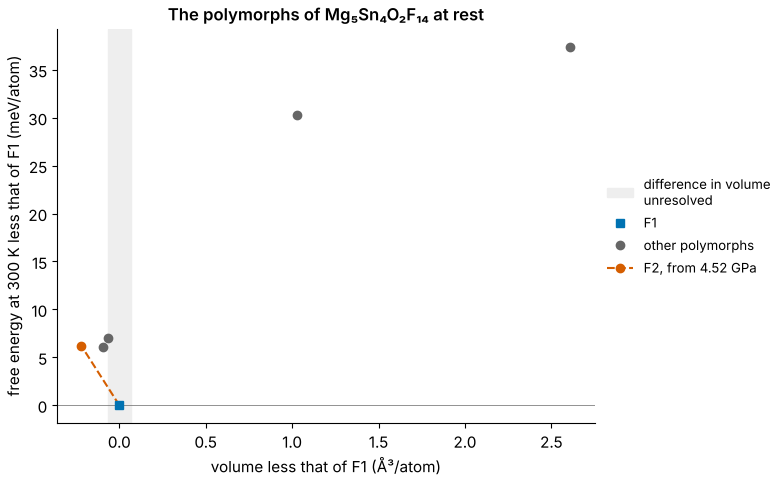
Each polymorph's free energy at 300 K against its static volume, both counted from those of F1. Pressure favours the points to the left. A dashed line leads to each polymorph that takes over, and its steepness is proportional to the pressure at which it does.

First order neglects that two polymorphs may compress differently, so it holds only at a pressure that is small beside the bulk modulus. That of F1's main ordering, as Reuss's bound from its elastic tensor, is 48.5 GPa, and the order is followed to a fifth of it, 9.7 GPa. At 300 K, F2 takes over from F1 at 6.18/(0.219 × 6.2415) = 4.52 GPa. Moving their difference in volume by 0.068 either way makes that 3.45 to 6.56 GPa, and each meV per atom of error in their free energies moves it by 0.73 GPa.

### How far to trust it

The thermal terms are the learned potential's and harmonic, which is poor for a polymorph with soft modes, and nothing here measures their error. The volumes are static ones at rest, so thermal expansion is left out. Only polymorphs that were calculated in DFT are compared, so a denser one that is high at rest would be missed, and so would decomposition into other compounds.

A takeover at over about a twelfth of the bulk modulus can be far off in first order, or not happen at all. The less dense polymorph is often the softer, so the difference in volume shrinks under pressure, which no range here covers.
